# Phonon polaritons: Zr2Si3Se9O, polymorph S1

The nominal charges in Zr2Si3Se9O are Zr +4, Si +4, Se -2 and O -2.

The modes are from r²SCAN+rVV10, and the response to a field from r²SCAN, in our DFT code.

Light and a polar vibration of the same frequency mix into a phonon polariton. Its wave vector is k = 2πν√ε(ν), where ε(ν) is ε∞ plus each mode's S/(ν₀² − ν²). The strengths S follow from the Born charges and the modes, and are printed in the log of the infrared spectrum.

With ε∞ of 4.768, 9.557 and 6.005 along x, y and z, and without damping, these give the following. A dash marks a negative permittivity, at which no wave travels. Only the diagonal is used, which is approximate in a crystal of this low symmetry.

| cm⁻¹ | ε xx | ε yy | ε zz | k/2π along x, y, z's fields (cm⁻¹) |
| --- | --- | --- | --- | --- |
| 15.4 | 5.41 | 23.07 | 7.78 | 36 74 43 |
| 30.4 | 5.37 | 24.16 | 7.84 | 70 149 85 |
| 45.4 | 5.39 | 24.50 | 7.80 | 105 225 127 |
| 60.4 | 5.42 | 32.92 | 8.07 | 141 347 172 |
| 75.4 | 5.45 | 65.32 | 8.14 | 176 609 215 |
| 90.4 | 5.78 | 19.32 | 12.00 | 217 397 313 |
| 105.4 | 5.55 | -119.54 | 8.62 | 248 – 309 |
| 120.4 | 5.58 | 12.71 | 7.94 | 284 429 339 |
| 135.4 | 4.30 | 21.86 | 1.16 | 281 633 146 |
| 150.4 | 1.98 | 29.74 | 2.57 | 211 820 241 |
| 165.4 | 5.38 | 46.33 | 7.75 | 384 1126 460 |
| 180.4 | 5.95 | -81.74 | 10.25 | 440 – 578 |
| 195.4 | 5.88 | -7.68 | 9.46 | 474 – 601 |
| 210.4 | 5.54 | -32.27 | 6.67 | 495 – 543 |
| 225.4 | 7.75 | 1.19 | 12.23 | 628 246 788 |
| 240.4 | 3.87 | 4.60 | 41.10 | 473 516 1541 |
| 255.4 | 5.56 | 6.58 | 30.05 | 602 655 1400 |
| 270.4 | 3.66 | 8.08 | 2.42 | 517 768 421 |
| 285.4 | 4.45 | 9.44 | 4.43 | 602 877 601 |
| 300.4 | 3.74 | 10.93 | 4.20 | 581 993 616 |
| 315.4 | 4.73 | 12.99 | 5.48 | 686 1137 738 |
| 330.4 | 4.92 | 17.11 | 5.82 | 733 1367 797 |
| 345.4 | 5.03 | -301.21 | 6.07 | 775 – 851 |
| 360.4 | 5.14 | 140.45 | 6.29 | 817 4271 904 |
| 375.4 | 5.29 | -9.43 | 6.51 | 863 – 958 |
| 390.4 | 5.58 | -0.10 | 6.76 | 922 – 1015 |
| 405.4 | 9.79 | 2.83 | 7.47 | 1269 682 1108 |
| 420.4 | 4.65 | 4.33 | 7.18 | 907 874 1126 |
| 435.4 | 5.17 | 5.25 | 7.69 | 990 998 1208 |
| 450.4 | 5.56 | 5.90 | 8.49 | 1062 1094 1313 |
| 465.4 | 6.56 | 6.37 | 10.40 | 1192 1175 1501 |
| 480.4 | 4.70 | 6.74 | 13.87 | 1041 1247 1789 |
| 495.4 | 1.63 | 7.03 | -28.42 | 632 1314 – |
| 510.4 | 4.27 | 7.27 | 0.31 | 1054 1376 283 |
| 525.4 | 3.64 | 7.47 | 2.50 | 1003 1436 831 |
| 540.4 | 4.08 | 7.65 | 3.60 | 1092 1494 1025 |
| 555.4 | 4.29 | 7.79 | 4.17 | 1150 1551 1134 |
| 570.4 | 4.41 | 7.92 | 4.53 | 1198 1606 1213 |
| 585.4 | 4.50 | 8.04 | 4.77 | 1242 1660 1279 |
| 600.4 | 4.56 | 8.14 | 4.95 | 1283 1713 1336 |
| 615.4 | 4.62 | 8.23 | 5.10 | 1322 1765 1390 |
| 630.4 | 4.66 | 8.31 | 5.22 | 1361 1817 1440 |
| 645.4 | 4.70 | 8.38 | 5.34 | 1399 1869 1491 |
| 660.4 | 4.75 | 8.45 | 5.48 | 1439 1920 1546 |
| 675.4 | 5.01 | 8.51 | 6.57 | 1512 1970 1731 |
| 690.4 | 4.69 | 8.56 | 5.20 | 1495 2020 1574 |
| 705.4 | 4.75 | 8.61 | 5.37 | 1537 2070 1635 |
| 720.4 | 4.78 | 8.66 | 5.45 | 1574 2120 1682 |
| 735.4 | 4.80 | 8.70 | 5.50 | 1611 2170 1725 |
| 750.4 | 4.82 | 8.74 | 5.55 | 1648 2219 1767 |
| 765.4 | 4.84 | 8.78 | 5.58 | 1684 2268 1808 |
| 780.4 | 4.86 | 8.81 | 5.61 | 1720 2317 1849 |
| 795.4 | 4.88 | 8.85 | 5.64 | 1757 2366 1889 |
| 810.4 | 4.90 | 8.88 | 5.66 | 1794 2414 1929 |
| 825.4 | 4.92 | 8.90 | 5.69 | 1831 2463 1968 |
| 840.4 | 4.94 | 8.93 | 5.71 | 1868 2511 2008 |
| 855.4 | 4.96 | 8.96 | 5.73 | 1906 2560 2047 |
| 870.4 | 4.99 | 8.98 | 5.75 | 1944 2608 2086 |
| 885.4 | 5.02 | 9.00 | 5.76 | 1984 2656 2126 |
| 900.4 | 5.05 | 9.02 | 5.78 | 2024 2704 2165 |
| 915.4 | 5.09 | 9.04 | 5.80 | 2065 2752 2204 |
| 930.4 | 5.13 | 9.06 | 5.82 | 2108 2800 2244 |
| 945.4 | 5.19 | 9.08 | 5.84 | 2154 2848 2284 |
| 960.4 | 5.26 | 9.09 | 5.86 | 2202 2896 2324 |
| 975.4 | 5.35 | 9.11 | 5.88 | 2256 2944 2365 |
| 990.4 | 5.47 | 9.12 | 5.91 | 2317 2991 2408 |
| 1005.4 | 5.66 | 9.14 | 5.95 | 2391 3039 2452 |
| 1020.4 | 5.96 | 9.15 | 6.01 | 2490 3086 2502 |
| 1035.4 | 6.55 | 9.16 | 6.15 | 2650 3134 2567 |
| 1050.4 | 8.50 | 9.17 | 6.67 | 3063 3181 2713 |
| 1065.4 | 9.08 | 9.19 | 4.65 | 3210 3229 2298 |
| 1080.4 | -18.48 | 9.20 | 5.38 | – 3276 2505 |
| 1095.4 | 2.25 | 9.21 | 5.60 | 1642 3324 2593 |
| 1110.4 | 3.26 | 9.22 | 5.68 | 2004 3371 2647 |
| 1125.4 | 3.67 | 9.23 | 5.72 | 2157 3418 2693 |
| 1140.4 | 3.91 | 9.24 | 5.75 | 2254 3466 2735 |
| 1155.4 | 4.06 | 9.24 | 5.77 | 2327 3513 2776 |
| 1170.4 | 4.16 | 9.25 | 5.79 | 2388 3560 2816 |
| 1185.4 | 4.24 | 9.26 | 5.80 | 2441 3607 2856 |
| 1200.4 | 4.30 | 9.27 | 5.81 | 2489 3655 2895 |
| 1215.4 | 4.35 | 9.28 | 5.82 | 2534 3702 2933 |
| 1230.4 | 4.39 | 9.28 | 5.83 | 2577 3749 2971 |
| 1245.4 | 4.42 | 9.29 | 5.84 | 2618 3796 3010 |
| 1260.4 | 4.45 | 9.30 | 5.85 | 2657 3843 3048 |
| 1275.4 | 4.47 | 9.30 | 5.85 | 2696 3890 3085 |
| 1290.4 | 4.49 | 9.31 | 5.86 | 2734 3937 3123 |
| 1305.4 | 4.51 | 9.32 | 5.86 | 2771 3984 3161 |
| 1320.4 | 4.52 | 9.32 | 5.87 | 2808 4031 3198 |
| 1335.4 | 4.54 | 9.33 | 5.87 | 2844 4078 3236 |
| 1350.4 | 4.55 | 9.33 | 5.88 | 2880 4125 3274 |

Where some of the whole tensor's principal values are negative and others positive the crystal is hyperbolic, and guides light on cones. These are the ranges over which the number of negative values stays the same, leaving out those narrower than 3 cm⁻¹:

| From (cm⁻¹) | To (cm⁻¹) | Signs |
| --- | --- | --- |
| 80 | 84 | one principal value negative |
| 108 | 111 | one principal value negative |
| 178 | 186 | one principal value negative |
| 187 | 202 | one principal value negative |
| 217 | 222 | one principal value negative |
| 366 | 391 | one principal value negative |
| 493 | 504 | one principal value negative |
| 507 | 510 | one principal value negative |
| 1069 | 1073 | one principal value negative |
| 1080 | 1086 | one principal value negative |

A flat face binds a surface polariton near where ε rises through −1, and a small sphere resonates where it rises through −2. Taking each axis as if it were isotropic, and leaving out crossings that lie within 1 cm⁻¹ of a mode with strength along that axis:

| Axis | ε = −1 (cm⁻¹) | ε = −2 (cm⁻¹) |
| --- | --- | --- |
| x | 237, 263, 476, 494, 506, 1062, 1072, 1085 | 263, 476, 494, 506, 1061, 1072, 1084 |
| y | 84, 111, 177, 202, 220, 347, 353, 388 | 84, 111, 177, 201, 212, 219, 347, 353, 385 |
| z | 237, 242, 264, 509, 1061 | 237, 242, 263, 503 |

With a break of under 0.5 cm⁻¹ taken as none, the widest band in which ε is under −1 is 1079.5–1084.5 cm⁻¹ along x, 177.7–201.6 cm⁻¹ along y and 492.4–503.2 cm⁻¹ along z. Such a band can end within 1 cm⁻¹ of a mode, and so at a crossing that the table leaves out.

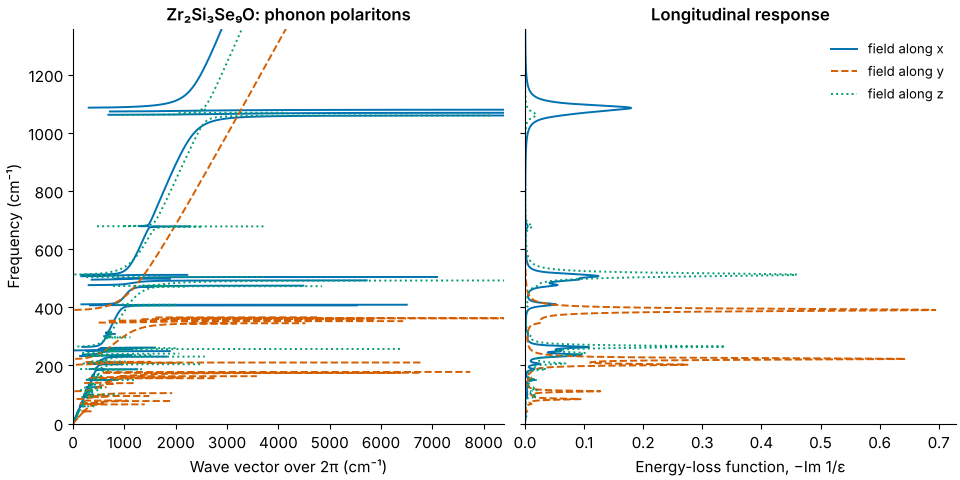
Left: the dispersion of light in polymorph S1 of Zr2Si3Se9O, without damping, for a field along each Cartesian axis. No wave travels where a curve is missing. Right: the energy-loss function with the assumed widths, which peaks at the longitudinal frequencies.

The widest ranges over which it is hyperbolic without a break, on a grid with steps of 0.23 cm⁻¹, are 366–391, 178–202 and 493–510 cm⁻¹.
